# Powder patterns and thermal motion: Mn2NiHgO6, polymorph S2

DFT here is VASP in r²SCAN+rVV10.

The nominal charges in Mn2NiHgO6 are Mn +4, Ni +2, Hg +2 and O -2.

The phonons here are calculated in the learned interatomic potential that was used for the structure search.

A powder pattern is how a laboratory would recognise the phase. The lines' places follow from the cell by Bragg's law, λ = 2d sin θ, and their strengths from the structure factor F = Σ f·exp(−2π² g·U·g)·exp(2πi g·r), summed over the atoms. Here g is the reciprocal vector of length 1/d, r an atom's place, U its tensor of mean square displacements, and f its scattering strength. For X-rays f starts at the atomic number and falls with sin θ/λ, and for neutrons it's a fixed length, which doesn't grow with the atomic number. Both come from standard tables for neutral, natural atoms. The wavelength is set to λ = 1.5406 Å (copper Kα₁) throughout.

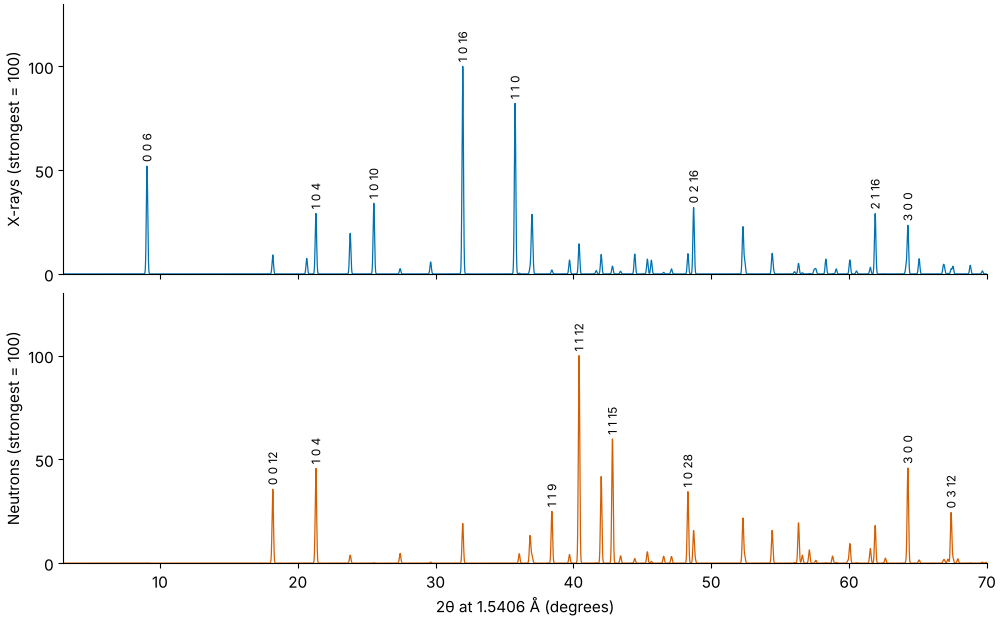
The calculated powder pattern of S2, for X-rays (top) and neutrons (bottom). Lines are given a full width of 0.12°, and some strong peaks are labelled, in the conventional cell of S2, by the reflection that adds the most at their top.

## Polymorph S2

DFT's static cell, in R-3c, has a = 4.998, b = 4.998 and c = 58.257 Å, with α = 90.0°, β = 90.0° and γ = 120.0°. The thermal strain comes from the learned potential's phonons in twelve strained cells. To first order it is the elastic compliance times Σ E·γ/V, where E is a mode's energy with its zero-point part, γ its Grüneisen tensor and V the volume. At 300 K that gives 0.36%, 0.36% and 0.38% along a, b and c. The cell then has a = 5.016, b = 5.016 and c = 58.480 Å, with α = 90.0°, β = 90.0° and γ = 120.0°, which is 1.1% larger in volume. The fractional coordinates are left as DFT's.

### Thermal motion

An atom of mass m has U = Σ E·e·e*/(m·ω²), averaged over the mesh's wave vectors and summed over the branches, where E is a mode's energy with its zero-point part and e the atom's part of its eigenvector. These come from the learned potential's harmonic phonons, on a mesh of 12×12×2. A finite mesh misses a little of the longest waves' motion. At 300 K the distinct sites have the following, in Å², with B = 8π²U for the mean.

| Element and Wyckoff letter | x | y | z | Least U | Middle | Greatest | Mean U | B |
| --- | --- | --- | --- | --- | --- | --- | --- | --- |
| O f | 0.9705 | 0.3197 | 0.5203 | 0.0040 | 0.0045 | 0.0068 | 0.0051 | 0.40 |
| O f | 0.0655 | 0.3433 | 0.7233 | 0.0045 | 0.0047 | 0.0092 | 0.0061 | 0.48 |
| Mn c | 0.6667 | 0.3333 | 0.7967 | 0.0034 | 0.0034 | 0.0038 | 0.0035 | 0.28 |
| Mn c | 0.0000 | 0.0000 | 0.7066 | 0.0034 | 0.0034 | 0.0038 | 0.0035 | 0.28 |
| Ni c | 0.3333 | 0.6667 | 0.8287 | 0.0043 | 0.0043 | 0.0045 | 0.0044 | 0.34 |
| Hg c | 0.6667 | 0.3333 | 0.7410 | 0.0069 | 0.0069 | 0.0084 | 0.0074 | 0.58 |

| T (K) | Mean U of O | Mean U of Mn | Mean U of Ni | Mean U of Hg |
| --- | --- | --- | --- | --- |
| 0 | 0.0028 | 0.0012 | 0.0015 | 0.0011 |
| 100 | 0.0032 | 0.0017 | 0.0020 | 0.0026 |
| 200 | 0.0043 | 0.0025 | 0.0031 | 0.0050 |
| 300 | 0.0056 | 0.0035 | 0.0044 | 0.0074 |
| 400 | 0.0070 | 0.0046 | 0.0057 | 0.0098 |
| 600 | 0.0101 | 0.0067 | 0.0084 | 0.0147 |
| 900 | 0.0148 | 0.0099 | 0.0125 | 0.0220 |

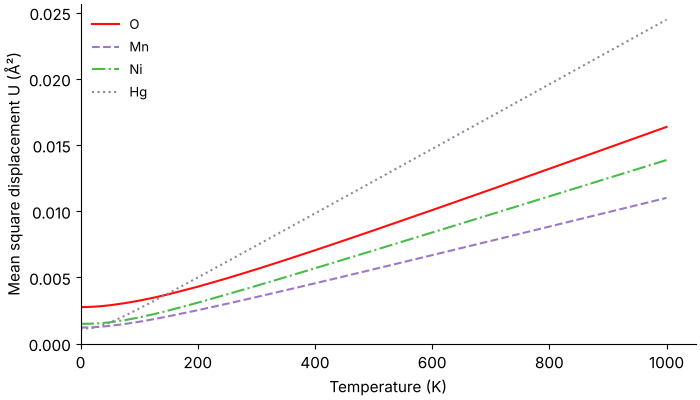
The harmonic mean square displacement along one direction in S2, averaged over directions and over each element's atoms. What remains at 0 K is zero-point motion.

### The strongest X-ray line, worked through

For 1 0 16, d = 2.7969 Å, so 2θ = 31.97° and sin θ/λ = 0.1788 per Å. Each element's sum is over its atoms in the calculated cell of 40, and holds their phases and thermal factors.

| Element | f (electrons) | Sum, real part | Imaginary part |
| --- | --- | --- | --- |
| O | 5.98 | 1.352 | 0.000 |
| Mn | 19.74 | −4.736 | 0.000 |
| Ni | 22.90 | −3.312 | 0.000 |
| Hg | 69.82 | −3.883 | 0.000 |

Adding f times each sum gives |F| = 432.3 electrons. The line's strength is |F|² times the number of equivalent reflections, 6, times the Lorentz and polarisation factor (1 + cos²2θ)/(sin²θ·cos θ) = 23.6. Neutrons have the same form without the factor 1 + cos²2θ.

### Lines

From 2θ = 3.1° to 70°, 63 distinct reflections reach 1% of the strongest for X-rays or for neutrons. Reflections that overlap are listed apart.

| h k l | d (Å) | 2θ (°) | Equivalents | X-ray F (electrons) | X-ray strength (strongest = 100) | Neutron F (fm) | Neutron strength (strongest = 100) |
| --- | --- | --- | --- | --- | --- | --- | --- |
| 0 0 6 | 9.7467 | 9.07 | 2 | 147.1 | 51.9 | 2.0 | 0.1 |
| 0 0 12 | 4.8734 | 18.19 | 2 | 125.2 | 9.1 | 79.7 | 35.6 |
| 0 1 2 | 4.2972 | 20.65 | 6 | 74.6 | 7.5 | 1.0 | 0.0 |
| 1 0 4 | 4.1644 | 21.32 | 6 | 152.0 | 29.1 | 60.8 | 45.6 |
| 0 1 8 | 3.7346 | 23.81 | 6 | 139.8 | 19.6 | 19.7 | 3.9 |
| 1 0 10 | 3.4874 | 25.52 | 6 | 198.4 | 34.1 | 4.8 | 0.2 |
| 0 0 18 | 3.2489 | 27.43 | 2 | 101.6 | 2.6 | 42.9 | 4.7 |
| 0 1 14 | 3.0111 | 29.64 | 6 | 95.8 | 5.8 | 8.7 | 0.5 |
| 1 0 16 | 2.7969 | 31.97 | 6 | 432.3 | 100.0 | 57.9 | 19.0 |
| 1 1 0 | 2.5082 | 35.77 | 6 | 442.8 | 82.2 | 3.0 | 0.0 |
| 1 1 3 | 2.4877 | 36.08 | 12 | 21.6 | 0.4 | 22.4 | 4.5 |
| 0 0 24 | 2.4367 | 36.86 | 2 | 141.1 | 2.6 | 94.9 | 13.1 |
| 1 1 6 | 2.4291 | 36.98 | 12 | 152.4 | 18.1 | 18.4 | 2.9 |
| 0 1 20 | 2.4258 | 37.03 | 6 | 193.8 | 14.6 | 17.5 | 1.3 |
| 1 1 9 | 2.3400 | 38.44 | 12 | 51.6 | 1.9 | 55.5 | 25.0 |
| 1 0 22 | 2.2674 | 39.72 | 6 | 142.2 | 6.7 | 32.9 | 4.1 |
| 1 1 12 | 2.2302 | 40.41 | 12 | 150.8 | 14.6 | 116.2 | 100.0 |
| 2 0 2 | 2.1662 | 41.66 | 6 | 73.2 | 1.6 | 7.5 | 0.2 |
| 0 2 4 | 2.1486 | 42.02 | 6 | 179.0 | 9.4 | 109.9 | 41.8 |
| 1 1 15 | 2.1094 | 42.84 | 12 | 81.8 | 3.8 | 94.7 | 59.8 |
| 2 0 8 | 2.0822 | 43.42 | 6 | 69.3 | 1.3 | 32.9 | 3.5 |
| 0 2 10 | 2.0363 | 44.46 | 6 | 192.6 | 9.6 | 26.6 | 2.2 |
| 0 1 26 | 1.9974 | 45.37 | 6 | 169.7 | 7.1 | 42.6 | 5.5 |
| 1 1 18 | 1.9854 | 45.66 | 12 | 116.8 | 6.6 | 12.0 | 0.9 |
| 0 0 30 | 1.9493 | 46.55 | 2 | 97.8 | 0.7 | 58.7 | 3.3 |
| 2 0 14 | 1.9272 | 47.12 | 6 | 103.8 | 2.4 | 33.7 | 3.2 |
| 1 0 28 | 1.8824 | 48.31 | 6 | 213.8 | 9.8 | 112.7 | 34.5 |
| 0 2 16 | 1.8673 | 48.73 | 6 | 390.2 | 32.0 | 75.8 | 15.3 |
| 1 1 21 | 1.8637 | 48.83 | 12 | 15.6 | 0.1 | 20.0 | 2.1 |
| 1 1 24 | 1.7477 | 52.30 | 12 | 251.2 | 22.6 | 67.5 | 21.6 |
| 2 0 20 | 1.7437 | 52.43 | 6 | 185.9 | 6.1 | 37.6 | 3.4 |
| 0 1 32 | 1.6845 | 54.42 | 6 | 242.0 | 9.6 | 83.9 | 15.7 |
| 0 2 22 | 1.6820 | 54.51 | 6 | 97.4 | 1.5 | 11.8 | 0.3 |
| 1 2 2 | 1.6394 | 56.05 | 12 | 60.0 | 1.1 | 0.7 | 0.0 |
| 2 1 4 | 1.6318 | 56.34 | 12 | 129.6 | 5.1 | 67.9 | 19.4 |
| 0 0 36 | 1.6245 | 56.61 | 2 | 108.9 | 0.6 | 73.4 | 3.8 |
| 2 1 7 | 1.6112 | 57.12 | 12 | 26.8 | 0.2 | 39.3 | 6.4 |
| 1 2 8 | 1.6021 | 57.48 | 12 | 84.1 | 2.0 | 1.5 | 0.0 |
| 1 0 34 | 1.5992 | 57.59 | 6 | 130.8 | 2.5 | 26.1 | 1.4 |
| 2 1 10 | 1.5809 | 58.32 | 12 | 159.8 | 7.1 | 7.3 | 0.2 |
| 1 2 11 | 1.5689 | 58.81 | 12 | 19.6 | 0.1 | 29.5 | 3.4 |
| 2 0 26 | 1.5625 | 59.07 | 6 | 133.5 | 2.4 | 12.5 | 0.3 |
| 2 1 13 | 1.5425 | 59.92 | 12 | 10.7 | 0.0 | 16.5 | 1.0 |
| 1 1 30 | 1.5392 | 60.06 | 12 | 161.0 | 6.8 | 49.6 | 9.4 |
| 1 2 14 | 1.5282 | 60.54 | 12 | 74.7 | 1.4 | 7.6 | 0.2 |
| 0 2 28 | 1.5055 | 61.55 | 6 | 161.0 | 3.2 | 61.9 | 7.1 |
| 2 1 16 | 1.4978 | 61.90 | 12 | 344.8 | 29.1 | 70.4 | 18.1 |
| 1 2 17 | 1.4819 | 62.64 | 12 | 16.2 | 0.1 | 25.9 | 2.4 |
| 0 1 38 | 1.4506 | 64.15 | 6 | 183.3 | 3.8 | 19.5 | 0.7 |
| 2 1 19 | 1.4488 | 64.24 | 12 | 12.6 | 0.0 | 20.7 | 1.5 |
| 3 0 0 | 1.4481 | 64.27 | 6 | 453.8 | 23.2 | 159.7 | 44.1 |
| 0 3 6 | 1.4324 | 65.06 | 6 | 108.3 | 1.3 | 11.9 | 0.2 |
| 3 0 6 | 1.4324 | 65.06 | 6 | 106.2 | 1.2 | 15.3 | 0.4 |
| 1 2 20 | 1.4317 | 65.10 | 12 | 154.2 | 5.2 | 16.9 | 1.0 |
| 2 0 32 | 1.3984 | 66.85 | 6 | 184.9 | 3.5 | 25.1 | 1.0 |
| 2 1 22 | 1.3970 | 66.93 | 12 | 112.3 | 2.6 | 20.2 | 1.3 |
| 0 0 42 | 1.3924 | 67.18 | 2 | 88.2 | 0.3 | 58.8 | 1.9 |
| 0 3 12 | 1.3881 | 67.41 | 6 | 110.8 | 1.2 | 89.3 | 12.9 |
| 3 0 12 | 1.3881 | 67.41 | 6 | 107.7 | 1.2 | 84.0 | 11.4 |
| 1 0 40 | 1.3857 | 67.55 | 6 | 190.2 | 3.7 | 37.5 | 2.3 |
| 1 2 23 | 1.3794 | 67.90 | 12 | 14.7 | 0.0 | 25.4 | 2.1 |
| 1 1 36 | 1.3635 | 68.80 | 12 | 146.4 | 4.2 | 6.3 | 0.1 |
| 0 2 34 | 1.3485 | 69.67 | 6 | 124.4 | 1.5 | 17.3 | 0.5 |

## Limits

Texture, absorption, anomalous scattering and diffuse scattering are left out. The neutron pattern is the nuclei's alone, with no magnetic lines. Neutrons are strongly absorbed by natural Hg, and that absorption is left out. No separate long-range electric term is added to the phonons, so the splitting of longitudinal from transverse optical modes is missing at Γ and rough near it. Fluorescence from Mn would raise the background at this wavelength (copper Kα₁).
